# Infrared spectrum and reflectivity: LuTa3SeBr22, polymorph S2

The nominal charges in LuTa3SeBr22 are Lu +3, Ta +5, Se +4 and Br -1.

## The lines

A vibration absorbs infrared light if it moves charge. Its dipole p is the sum over the atoms of the Born charge times the mass-weighted eigenvector over the root of the mass. The modes are from r²SCAN+rVV10 and the Born charges from r²SCAN, both in our DFT code. A line's strength, averaged over directions, is 974.88 |p|² in km/mol of cells, with p in e/√amu. For the strongest, at 232 cm⁻¹ (A), that is 974.88 × 0.43256 = 421.7 km/mol, and the cell holds one formula unit.

| cm⁻¹ | µm | Symmetry | Strength (km/mol per formula unit) | Share of all (%) | Share along x, y, z (%) | Kinetic energy and motion |
| --- | --- | --- | --- | --- | --- | --- |
| 17.6 | 568.7 | A | 0.0773 | 0.0 | 24 32 45 | Br 68%, Ta 20% |
| 19.1 | 523.2 | A | 0.0173 | 0.0 | 40 12 48 | Br 72% |
| 20.8 | 480.3 | A | 0.218 | 0.0 | 94 6 0 | Br 71%, Ta 25% |
| 22.2 | 450.5 | A | 0.0793 | 0.0 | 99 0 1 | Br 74%, Ta 22% |
| 29.7 | 336.4 | A | 0.254 | 0.0 | 17 0 83 | Br 68%, Ta 24% |
| 30.2 | 331.4 | A | 0.0593 | 0.0 | 40 45 15 | Br 69%, Ta 25% |
| 36.7 | 272.7 | A | 0.527 | 0.0 | 77 15 8 | Br 68%, Ta 22% |
| 39.4 | 254.0 | A | 3.67 | 0.1 | 72 25 3 | Br 81% |
| 43.8 | 228.3 | A | 0.270 | 0.0 | 35 9 56 | Br 93% |
| 45.0 | 222.3 | A | 0.101 | 0.0 | 79 1 20 | Br 97% |
| 46.1 | 217.1 | A | 0.938 | 0.0 | 67 0 33 | Br 86% |
| 47.8 | 209.0 | A | 0.394 | 0.0 | 61 3 37 | Br 80% |
| 49.6 | 201.6 | A | 1.79 | 0.0 | 95 0 4 | Br 92% |
| 50.8 | 196.7 | A | 2.26 | 0.1 | 97 1 2 | Br 94% |
| 52.6 | 190.0 | A | 3.15 | 0.1 | 99 1 0 | Br 98% |
| 53.9 | 185.5 | A | 0.460 | 0.0 | 34 46 19 | Br 97% |
| 55.3 | 180.8 | A | 1.39 | 0.0 | 25 41 34 | Br 96% |
| 57.3 | 174.5 | A | 0.805 | 0.0 | 84 3 13 | Br 98% |
| 59.6 | 167.8 | A | 15.3 | 0.4 | 100 0 0 | Br 89% |
| 64.1 | 155.9 | A | 8.21 | 0.2 | 17 4 78 | Br 96% |
| 67.6 | 147.9 | A | 16.0 | 0.4 | 0 12 88 | Br 81% |
| 68.3 | 146.4 | A | 5.08 | 0.1 | 1 13 86 | Br 76%, Ta 17% |
| 72.3 | 138.4 | A | 8.26 | 0.2 | 2 3 95 | Br 82%, Ta 17% |
| 73.9 | 135.3 | A | 18.4 | 0.5 | 1 6 93 | Br 92% |
| 75.4 | 132.6 | A | 6.63 | 0.2 | 72 0 27 | Br 81% |
| 77.5 | 129.0 | A | 5.32 | 0.1 | 100 0 0 | Br 80%, Lu 15% |
| 80.3 | 124.5 | A | 0.841 | 0.0 | 11 19 70 | Br 96% |
| 82.9 | 120.7 | A | 0.951 | 0.0 | 15 3 82 | Br 93% |
| 84.0 | 119.1 | A | 3.98 | 0.1 | 16 4 80 | Br 89% |
| 87.3 | 114.6 | A | 11.6 | 0.3 | 44 55 1 | Br 72%, Ta 27% |
| 88.7 | 112.7 | A | 3.34 | 0.1 | 33 0 67 | Br 92% |
| 88.9 | 112.4 | A | 2.66 | 0.1 | 26 0 74 | Br 85% |
| 89.9 | 111.3 | A | 0.123 | 0.0 | 34 51 15 | Br 82% |
| 93.7 | 106.8 | A | 10.6 | 0.3 | 0 0 100 | Br 86% |
| 95.0 | 105.2 | A | 9.87 | 0.3 | 52 37 11 | Br 83%, Ta 15% |
| 101.8 | 98.3 | A | 94.0 | 2.5 | 7 4 89 | Br 75%, Ta 24% |
| 103.5 | 96.6 | A | 38.2 | 1.0 | 81 4 15 | Br 85% |
| 106.3 | 94.1 | A | 2.57 | 0.1 | 82 7 10 | Br 88% |
| 108.0 | 92.6 | A | 8.36 | 0.2 | 1 5 94 | Br 73%, Ta 25% |
| 110.9 | 90.2 | A | 12.6 | 0.3 | 79 17 4 | Br 80%, Ta 20% |
| 111.9 | 89.4 | A | 9.16 | 0.2 | 94 6 0 | Br 89% |
| 112.9 | 88.5 | A | 1.12 | 0.0 | 54 46 0 | Br 81%, Ta 17% |
| 113.0 | 88.5 | A | 2.72 | 0.1 | 98 0 2 | Br 73%, Ta 26% |
| 115.1 | 86.9 | A | 1.30 | 0.0 | 22 52 27 | Br 89% |
| 116.0 | 86.2 | A | 6.57 | 0.2 | 86 8 6 | Br 83%, Ta 17% |
| 117.7 | 84.9 | A | 2.68 | 0.1 | 59 13 28 | Br 97% |
| 121.0 | 82.7 | A | 25.1 | 0.7 | 22 67 11 | Br 91% |
| 125.4 | 79.7 | A | 174 | 4.7 | 96 1 3 | Br 78%, Se 19% |
| 126.2 | 79.2 | A | 3.23 | 0.1 | 98 1 1 | Br 99% |
| 127.9 | 78.2 | A | 9.96 | 0.3 | 49 1 50 | Br 94% |
| 128.6 | 77.8 | A | 17.4 | 0.5 | 18 24 58 | Br 91% |
| 135.1 | 74.0 | A | 30.3 | 0.8 | 62 38 0 | Br 98%; stretches Ta–Br |
| 143.6 | 69.6 | A | 37.5 | 1.0 | 43 52 5 | Br 84%, Ta 16%; stretches Ta–Br |
| 145.8 | 68.6 | A | 246 | 6.6 | 0 9 91 | Br 91% |
| 151.0 | 66.2 | A | 0.290 | 0.0 | 37 1 62 | Br 100%; stretches Ta–Br |
| 151.2 | 66.1 | A | 38.3 | 1.0 | 2 5 92 | Br 96% |
| 154.1 | 64.9 | A | 27.0 | 0.7 | 2 4 94 | Br 92% |
| 163.0 | 61.3 | A | 75.2 | 2.0 | 18 2 80 | Br 91%; stretches Ta–Br |
| 164.5 | 60.8 | A | 59.0 | 1.6 | 91 5 5 | Br 79% |
| 166.4 | 60.1 | A | 1.89 | 0.1 | 4 0 95 | Br 96%; stretches Ta–Br |
| 170.5 | 58.7 | A | 14.6 | 0.4 | 65 1 34 | Br 95% |
| 177.3 | 56.4 | A | 150 | 4.0 | 94 0 6 | Br 68%, Lu 29% |
| 183.8 | 54.4 | A | 96.6 | 2.6 | 3 8 90 | Br 72%, Lu 28% |
| 205.5 | 48.7 | A | 187 | 5.0 | 86 14 0 | Se 56%, Br 34%; stretches Se–Br |
| 214.3 | 46.7 | A | 112 | 3.0 | 28 26 46 | Br 80%, Ta 18%; stretches Ta–Br |
| 219.2 | 45.6 | A | 141 | 3.8 | 1 10 89 | Br 85%; stretches Ta–Br |
| 220.6 | 45.3 | A | 2.75 | 0.1 | 1 2 96 | Br 86%; stretches Ta–Br |
| 231.5 | 43.2 | A | 226 | 6.1 | 86 1 14 | Br 63%, Ta 22%; stretches Ta–Br |
| 232.3 | 43.1 | A | 422 | 11.3 | 82 8 10 | Br 63%, Ta 34%; stretches Ta–Br |
| 235.6 | 42.4 | A | 43.9 | 1.2 | 29 70 1 | Br 60%, Ta 28%; stretches Ta–Br |
| 236.3 | 42.3 | A | 384 | 10.3 | 16 66 18 | Br 50%, Se 31%, Ta 16%; stretches Se–Br and Ta–Br |
| 241.6 | 41.4 | A | 334 | 8.9 | 15 8 77 | Br 67%, Se 29%; stretches Se–Br and Ta–Br |
| 248.4 | 40.3 | A | 23.7 | 0.6 | 17 74 9 | Br 73%, Ta 27%; stretches Ta–Br |
| 249.6 | 40.1 | A | 124 | 3.3 | 9 91 0 | Br 70%, Ta 29%; stretches Ta–Br |
| 254.8 | 39.2 | A | 271 | 7.3 | 21 79 0 | Br 68%, Ta 27%; stretches Ta–Br |
| 258.7 | 38.7 | A | 97.3 | 2.6 | 10 47 43 | Br 66%, Ta 21%; stretches Ta–Br |
| 262.8 | 38.0 | A | 3.85 | 0.1 | 14 82 4 | Br 75%, Ta 25%; stretches Ta–Br |
| 264.6 | 37.8 | A | 32.3 | 0.9 | 15 62 23 | Br 71%, Ta 26%; stretches Ta–Br |

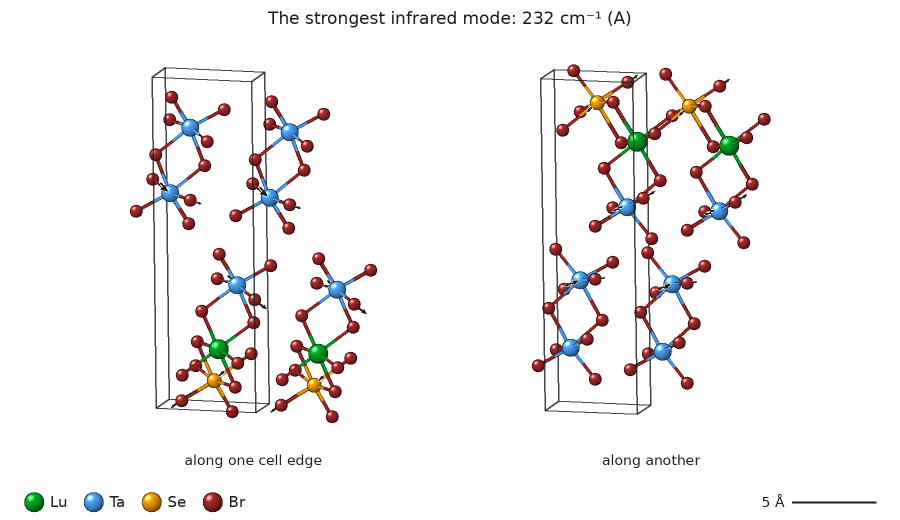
The strongest infrared mode of polymorph S2 of LuTa3SeBr22, at 232 cm⁻¹ (A). Its kinetic energy and motion: Br 63%, Ta 34%; stretches Ta–Br. The arrows give the atoms' displacements, much enlarged and seen along two edges of the cell. Those under 15% of the largest are left out.

## The spectrum

A line's oscillator tensor is S(αβ) = 4π(e²/4πε₀) p(α) p(β)/V, with e²/4πε₀ = 14.400 eV Å and V = 836.64 Å³, times 521.47² to put it in cm⁻². With ε∞, from the permittivity's run, in the last row:

| cm⁻¹ | S xx | yy | zz | yz | xz | xy |
| --- | --- | --- | --- | --- | --- | --- |
| 17.6 | 1 | 1 | 2 | -2 | 2 | -1 |
| 19.1 | 0 | 0 | 1 | 0 | 0 | 0 |
| 20.8 | 12 | 1 | 0 | 0 | 0 | 3 |
| 22.2 | 5 | 0 | 0 | 0 | -1 | 0 |
| 29.7 | 3 | 0 | 13 | -1 | 6 | 0 |
| 30.2 | 1 | 2 | 1 | -1 | -1 | 2 |
| 36.7 | 24 | 5 | 2 | -3 | -8 | 11 |
| 39.4 | 159 | 56 | 6 | -18 | -30 | 95 |
| 43.8 | 6 | 1 | 9 | 4 | 7 | 3 |
| 45.0 | 5 | 0 | 1 | 0 | 2 | -1 |
| 46.1 | 38 | 0 | 19 | -1 | -27 | 1 |
| 47.8 | 14 | 1 | 9 | -2 | 11 | -3 |
| 49.6 | 103 | 0 | 5 | -1 | 22 | -5 |
| 50.8 | 133 | 1 | 2 | 2 | -18 | -13 |
| 52.6 | 188 | 2 | 1 | -1 | 13 | -18 |
| 53.9 | 10 | 13 | 5 | -8 | -7 | 11 |
| 55.3 | 21 | 35 | 28 | 31 | -24 | -27 |
| 57.3 | 41 | 1 | 6 | 3 | -16 | -8 |
| 59.6 | 917 | 0 | 4 | 0 | -61 | -2 |
| 64.1 | 87 | 22 | 387 | 92 | 183 | 43 |
| 67.6 | 2 | 115 | 850 | 312 | -39 | -14 |
| 68.3 | 2 | 40 | 264 | 103 | -23 | -9 |
| 72.3 | 11 | 13 | 475 | 78 | 72 | 12 |
| 73.9 | 13 | 69 | 1029 | 267 | 115 | 30 |
| 75.4 | 290 | 1 | 109 | 10 | -178 | -16 |
| 77.5 | 320 | 1 | 0 | 0 | -8 | 13 |
| 80.3 | 6 | 10 | 36 | 18 | -14 | -7 |
| 82.9 | 9 | 2 | 47 | 9 | -20 | -4 |
| 84.0 | 38 | 11 | 192 | -45 | 85 | -20 |
| 87.3 | 309 | 385 | 4 | -42 | 37 | -345 |
| 88.7 | 67 | 0 | 134 | 5 | 95 | 3 |
| 88.9 | 42 | 0 | 119 | -6 | -70 | 3 |
| 89.9 | 3 | 4 | 1 | -2 | -2 | 3 |
| 93.7 | 1 | 0 | 641 | -3 | -23 | 0 |
| 95.0 | 308 | 219 | 68 | 122 | -145 | -260 |
| 101.8 | 377 | 250 | 5043 | 1122 | 1378 | 307 |
| 103.5 | 1874 | 95 | 335 | 179 | -792 | -423 |
| 106.3 | 127 | 12 | 16 | 14 | -45 | -38 |
| 108.0 | 4 | 25 | 475 | 109 | 45 | 10 |
| 110.9 | 602 | 127 | 32 | -64 | -139 | 276 |
| 111.9 | 517 | 34 | 1 | 7 | 27 | 132 |
| 112.9 | 37 | 31 | 0 | 2 | -2 | -34 |
| 113.0 | 160 | 0 | 4 | -1 | 24 | -6 |
| 115.1 | 17 | 41 | 21 | -29 | -19 | 26 |
| 116.0 | 341 | 33 | 23 | -27 | -88 | 105 |
| 117.7 | 95 | 21 | 46 | -31 | -66 | 44 |
| 121.0 | 332 | 1013 | 171 | -416 | -238 | 580 |
| 125.4 | 10130 | 71 | 320 | 151 | 1800 | 848 |
| 126.2 | 192 | 1 | 2 | 1 | -19 | -15 |
| 127.9 | 294 | 6 | 301 | -41 | -297 | 41 |
| 128.6 | 191 | 249 | 611 | 391 | -341 | -218 |
| 135.1 | 1129 | 700 | 0 | 15 | -19 | -889 |
| 143.6 | 977 | 1171 | 114 | -366 | 334 | -1070 |
| 145.8 | 24 | 1317 | 13518 | 4219 | -564 | -176 |
| 151.0 | 7 | 0 | 11 | -1 | 8 | -1 |
| 151.2 | 55 | 122 | 2134 | 511 | -343 | -82 |
| 154.1 | 31 | 70 | 1528 | 328 | -218 | -47 |
| 163.0 | 822 | 83 | 3634 | 549 | 1729 | 261 |
| 164.5 | 3231 | 166 | 160 | 163 | -720 | -733 |
| 166.4 | 5 | 0 | 109 | 5 | -24 | -1 |
| 170.5 | 571 | 13 | 294 | 62 | -410 | -86 |
| 177.3 | 8496 | 8 | 520 | 63 | 2101 | 257 |
| 183.8 | 151 | 445 | 5232 | 1525 | -888 | -259 |
| 205.5 | 9717 | 1559 | 27 | -204 | -508 | 3892 |
| 214.3 | 1925 | 1729 | 3119 | 2323 | 2450 | 1824 |
| 219.2 | 111 | 821 | 7589 | 2495 | 919 | 302 |
| 220.6 | 2 | 4 | 160 | -25 | -18 | 3 |
| 231.5 | 11696 | 69 | 1875 | 359 | -4683 | -897 |
| 232.3 | 20943 | 2070 | 2427 | -2242 | -7130 | 6585 |
| 235.6 | 767 | 1860 | 20 | -194 | 125 | -1194 |
| 236.3 | 3772 | 15233 | 4137 | -7939 | -3950 | 7580 |
| 241.6 | 2975 | 1704 | 15479 | 5136 | 6786 | 2252 |
| 248.4 | 237 | 1060 | 130 | -371 | 176 | -502 |
| 249.6 | 687 | 6789 | 0 | -3 | 1 | -2159 |
| 254.8 | 3505 | 12872 | 1 | -87 | 46 | -6717 |
| 258.7 | 584 | 2763 | 2521 | -2639 | 1214 | -1271 |
| 262.8 | 32 | 190 | 10 | -44 | 18 | -78 |
| 264.6 | 288 | 1211 | 449 | -738 | 360 | -591 |
| ε∞ | 4.641 | 4.286 | 4.449 | 0.009 | -0.044 | 0.157 |

Each line is a damped oscillator, which adds S/(ω₀² − ω² − iγω) to ε∞. A harmonic calculation gives no γ, so for drawing and tabulating the curves it is set to 3 cm⁻¹ plus 2% of ω₀, which is a setting and not a result. The peaks' heights rest on that, and their areas don't. With the complex index N = √ε, the reflectivity at normal incidence is |(N − 1)/(N + 1)|² and the absorption coefficient is 4πω Im N, with ω in cm⁻¹. Where a line is strong enough for its longitudinal frequency to lie well above it compared with the damping, the real part of the permittivity along its polarisation is negative over much of the range between the two, so light of that polarisation is strongly reflected there (a reststrahlen band), with a peak reflectivity that depends on the assumed damping. The permittivity has off-diagonal entries, which mix the polarisations, so these curves from its diagonal are approximate.

| cm⁻¹ | ε xx (real, imaginary) | ε yy (real, imaginary) | ε zz (real, imaginary) | Reflectivity along x, y, z (%) | Mean absorption (cm⁻¹) |
| --- | --- | --- | --- | --- | --- |
| 4 | 8.24, 0.01 | 5.68, 0.00 | 7.79, 0.01 | 23.4 16.7 22.3 | 0.0525 |
| 8 | 8.27, 0.02 | 5.68, 0.00 | 7.80, 0.01 | 23.4 16.7 22.4 | 0.222 |
| 12 | 8.31, 0.03 | 5.69, 0.01 | 7.83, 0.02 | 23.5 16.8 22.4 | 0.578 |
| 16 | 8.40, 0.07 | 5.71, 0.02 | 7.88, 0.05 | 23.7 16.8 22.5 | 1.72 |
| 20 | 8.47, 0.23 | 5.70, 0.03 | 7.89, 0.05 | 23.9 16.8 22.6 | 4.63 |
| 24 | 8.37, 0.14 | 5.72, 0.02 | 7.97, 0.06 | 23.7 16.8 22.7 | 3.80 |
| 28 | 8.57, 0.13 | 5.76, 0.03 | 8.08, 0.12 | 24.1 17.0 23.0 | 5.83 |
| 32 | 8.79, 0.19 | 5.80, 0.05 | 8.06, 0.12 | 24.6 17.1 22.9 | 8.57 |
| 36 | 9.17, 0.54 | 5.90, 0.14 | 8.22, 0.12 | 25.4 17.4 23.3 | 21.2 |
| 40 | 8.50, 1.18 | 5.63, 0.37 | 8.35, 0.16 | 24.2 16.6 23.6 | 51.7 |
| 44 | 8.90, 0.62 | 5.66, 0.10 | 8.55, 0.26 | 24.9 16.7 24.0 | 30.9 |
| 48 | 9.40, 1.14 | 5.77, 0.07 | 8.66, 0.30 | 26.0 17.0 24.3 | 50.5 |
| 52 | 8.77, 1.98 | 5.87, 0.13 | 9.00, 0.33 | 25.3 17.3 25.0 | 90.0 |
| 56 | 9.11, 1.67 | 5.77, 0.23 | 9.39, 0.53 | 25.7 17.0 25.9 | 95.9 |
| 60 | 7.17, 3.91 | 5.89, 0.13 | 10.21, 0.86 | 24.7 17.3 27.5 | 218 |
| 64 | 6.77, 1.23 | 6.04, 0.27 | 10.83, 2.76 | 20.3 17.8 29.5 | 189 |
| 68 | 7.59, 0.59 | 5.83, 0.61 | 8.95, 4.88 | 21.9 17.3 28.8 | 291 |
| 72 | 8.42, 0.75 | 5.79, 0.34 | 8.41, 4.48 | 23.9 17.1 27.5 | 286 |
| 76 | 8.29, 1.74 | 5.76, 0.25 | 5.35, 2.88 | 24.1 17.0 19.4 | 304 |
| 80 | 7.80, 0.96 | 6.00, 0.23 | 6.90, 1.25 | 22.6 17.7 20.6 | 152 |
| 84 | 8.59, 0.87 | 6.28, 0.46 | 7.75, 1.41 | 24.3 18.5 22.7 | 173 |
| 88 | 8.60, 1.39 | 5.71, 0.99 | 8.60, 1.53 | 24.5 17.2 24.6 | 259 |
| 92 | 9.08, 1.00 | 5.82, 0.48 | 9.44, 2.17 | 25.3 17.2 26.7 | 238 |
| 96 | 9.54, 1.46 | 5.74, 0.64 | 9.76, 2.81 | 26.5 17.1 27.7 | 328 |
| 100 | 10.82, 2.36 | 5.98, 0.62 | 11.51, 7.42 | 29.2 17.8 34.9 | 640 |
| 104 | 8.54, 4.66 | 5.65, 0.66 | 2.24, 6.64 | 27.9 16.8 30.1 | 1069 |
| 108 | 8.72, 2.55 | 5.91, 0.47 | 3.60, 2.72 | 25.7 17.5 15.6 | 543 |
| 112 | 8.97, 3.42 | 6.02, 0.62 | 4.84, 1.28 | 27.0 17.9 15.0 | 458 |
| 116 | 9.78, 2.95 | 6.28, 0.72 | 6.07, 0.97 | 27.9 18.6 18.2 | 392 |
| 120 | 12.17, 4.37 | 6.30, 1.64 | 6.99, 1.09 | 32.6 19.5 20.7 | 576 |
| 124 | 12.44, 12.86 | 5.34, 1.06 | 7.79, 1.46 | 41.6 16.2 22.8 | 1111 |
| 128 | -0.58, 9.09 | 5.68, 0.88 | 7.83, 2.22 | 42.0 17.1 23.6 | 1489 |
| 132 | 1.89, 3.44 | 5.98, 0.87 | 8.24, 1.53 | 18.2 17.9 23.9 | 803 |
| 136 | 2.96, 2.75 | 5.74, 1.30 | 10.04, 1.84 | 14.8 17.6 27.6 | 736 |
| 140 | 4.23, 1.65 | 6.19, 1.23 | 12.70, 3.82 | 13.9 18.8 32.9 | 687 |
| 144 | 4.64, 1.93 | 5.63, 2.68 | 13.94, 12.37 | 15.6 19.5 41.7 | 1521 |
| 148 | 5.17, 1.07 | 4.00, 1.61 | 0.36, 11.86 | 15.7 13.2 44.5 | 1877 |
| 152 | 6.14, 0.93 | 4.41, 0.73 | 0.61, 6.68 | 18.4 13.0 33.7 | 1341 |
| 156 | 7.15, 1.09 | 4.76, 0.41 | 1.18, 3.85 | 21.1 13.9 21.8 | 976 |
| 160 | 8.40, 2.07 | 5.10, 0.33 | 3.39, 3.40 | 24.6 15.0 17.8 | 849 |
| 164 | 7.49, 4.59 | 5.23, 0.42 | 1.88, 4.41 | 26.3 15.4 22.7 | 1446 |
| 168 | 6.36, 3.00 | 5.32, 0.27 | 2.14, 2.08 | 21.6 15.6 10.9 | 907 |
| 172 | 7.76, 3.27 | 5.53, 0.22 | 3.32, 1.49 | 24.7 16.3 10.9 | 736 |
| 176 | 7.70, 7.02 | 5.76, 0.23 | 4.47, 1.67 | 31.0 17.0 14.6 | 1181 |
| 180 | 2.26, 4.94 | 5.99, 0.33 | 5.30, 2.58 | 24.2 17.7 18.6 | 1411 |
| 184 | 3.49, 2.05 | 5.98, 0.55 | 3.50, 4.73 | 13.0 17.7 22.8 | 1335 |
| 188 | 4.89, 1.27 | 6.04, 0.36 | 2.17, 2.07 | 15.1 17.8 10.9 | 787 |
| 192 | 6.12, 1.14 | 6.34, 0.32 | 3.23, 1.01 | 18.5 18.7 9.3 | 460 |
| 196 | 7.38, 1.43 | 6.69, 0.39 | 4.11, 0.75 | 21.9 19.6 12.0 | 429 |
| 200 | 8.90, 2.60 | 7.12, 0.63 | 4.89, 0.72 | 26.0 20.8 14.5 | 598 |
| 204 | 8.88, 6.42 | 7.36, 1.33 | 5.70, 0.89 | 31.0 21.8 17.1 | 1239 |
| 208 | 4.21, 5.39 | 6.95, 1.36 | 6.67, 1.37 | 25.0 20.8 20.1 | 1452 |
| 212 | 5.39, 3.29 | 7.45, 1.57 | 7.65, 2.87 | 20.4 22.1 24.0 | 1312 |
| 216 | 6.16, 2.96 | 7.16, 1.87 | 6.88, 4.90 | 21.2 21.8 26.1 | 1640 |
| 220 | 7.97, 2.80 | 7.46, 1.69 | 3.99, 5.84 | 24.5 22.3 26.4 | 1878 |
| 224 | 10.60, 4.29 | 8.45, 1.71 | 3.75, 3.17 | 30.4 24.4 17.4 | 1597 |
| 228 | 13.34, 9.89 | 10.00, 2.81 | 5.54, 3.17 | 38.9 28.1 20.4 | 2260 |
| 232 | 4.72, 19.93 | 11.06, 6.18 | 5.86, 5.14 | 50.3 33.0 25.5 | 4556 |
| 236 | -4.86, 12.00 | 6.86, 10.95 | 5.17, 6.47 | 55.2 37.8 28.3 | 5903 |
| 240 | -4.06, 6.34 | 2.52, 6.94 | 3.50, 8.94 | 52.8 30.6 34.9 | 5743 |
| 244 | -2.88, 3.83 | 3.94, 4.95 | -2.24, 6.91 | 49.5 23.6 44.5 | 5347 |
| 248 | -1.23, 2.66 | 5.16, 6.59 | -1.60, 2.95 | 36.1 28.6 39.8 | 4448 |
| 252 | -0.28, 2.63 | 3.31, 8.17 | -0.15, 1.73 | 25.2 33.2 21.2 | 4053 |
| 256 | -0.67, 2.62 | -0.71, 8.27 | 0.79, 1.70 | 29.5 40.9 10.9 | 4456 |
| 260 | -0.54, 1.54 | -2.08, 4.63 | 0.55, 1.71 | 28.1 42.6 12.7 | 4054 |
| 264 | 0.06, 0.95 | -1.29, 2.62 | 0.71, 1.04 | 15.7 36.9 6.4 | 2922 |
| 268 | 0.55, 0.62 | -0.55, 1.46 | 1.07, 0.61 | 4.7 28.5 2.0 | 1888 |
| 272 | 1.01, 0.42 | 0.27, 0.85 | 1.46, 0.39 | 1.0 10.7 1.5 | 1051 |
| 276 | 1.37, 0.32 | 0.88, 0.56 | 1.78, 0.28 | 1.0 2.1 2.3 | 610 |
| 280 | 1.66, 0.26 | 1.33, 0.41 | 2.02, 0.22 | 1.8 1.2 3.2 | 411 |
| 284 | 1.90, 0.21 | 1.68, 0.31 | 2.22, 0.18 | 2.7 2.0 4.0 | 304 |
| 288 | 2.10, 0.18 | 1.95, 0.25 | 2.39, 0.15 | 3.4 2.9 4.6 | 238 |
| 292 | 2.28, 0.15 | 2.17, 0.20 | 2.53, 0.12 | 4.2 3.8 5.2 | 194 |
| 296 | 2.43, 0.13 | 2.35, 0.17 | 2.66, 0.11 | 4.8 4.5 5.8 | 162 |
| 300 | 2.56, 0.12 | 2.51, 0.14 | 2.76, 0.09 | 5.4 5.1 6.2 | 139 |
| 304 | 2.68, 0.10 | 2.64, 0.12 | 2.86, 0.08 | 5.9 5.7 6.6 | 120 |
| 308 | 2.79, 0.09 | 2.76, 0.11 | 2.94, 0.07 | 6.3 6.2 7.0 | 106 |
| 312 | 2.88, 0.08 | 2.86, 0.09 | 3.02, 0.07 | 6.7 6.6 7.3 | 94.0 |
| 316 | 2.97, 0.08 | 2.95, 0.08 | 3.09, 0.06 | 7.1 7.0 7.6 | 84.3 |

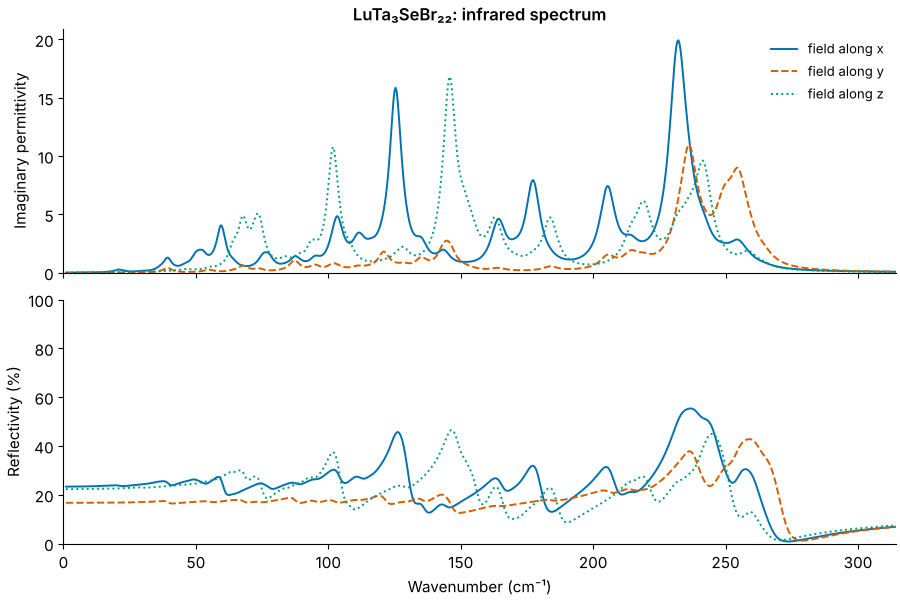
The imaginary permittivity (top) and the reflectivity at normal incidence (bottom) of polymorph S2 of LuTa3SeBr22, for light polarised along each Cartesian axis. Each line has an assumed width of 3 cm⁻¹ plus 2% of its frequency.

Without damping, the widest bands of negative permittivity are 242–248 cm⁻¹ along x; 265–272 cm⁻¹ along y; 242–253 cm⁻¹ along z. Even a weak mode's narrow break ends a band here, so the whole band can be much wider.

## Error bars

The whole strength is 3735 ± 13 km/mol per formula unit. Worked out again, it changes by 12.3 with the Born charges raised by the program's estimate of their error.

The error bars are numerical, and rounded up. They leave out the functional's own error, which is usually the larger, and all effects of temperature.

## Limits

Widths are assumed. Overtones, combinations, free carriers and the shifts that a powder's grains cause are left out.
